# The statistical mechanics of Sr3V5F26

The nominal charges in Sr3V5F26 are Sr +2, V +4 and F -1. This works out the orderings within each of its polymorphs, which polymorph is lowest at each temperature, and whether it would split into other compounds. These energies come from a learned interatomic potential, not from DFT, and are for static structures at zero pressure. Heights are in meV per atom above the lowest state that the search found. A structure is given by its space group, its conventional cell in Å and degrees, and one atom of each site, with its Wyckoff position and fractional coordinates. Wave vectors and meshes refer to the primitive cell that was calculated, which isn't always the one printed. An atom's neighbours are those within 1.2 times the distance of its nearest, with each distance scaled by the two atoms' covalent radii, and any within the sum of those radii.

## Exchanges

The energy in eV to exchange two atoms and relax, from the cheapest to the dearest exchange tried:
In S1, in a cell of 34 atoms: V with Sr, 1.76 to 4.83.
In S2, in a cell of 34 atoms: V with Sr, 2.07 to 4.72.
In S3, in a cell of 34 atoms: V with Sr, 1.81 to 3.51.
In S4, in a cell of 34 atoms: V with Sr, 2.11 to 3.82.
In S5, in a cell of 34 atoms: V with Sr, 2.09 to 3.70.
In S6, in a cell of 34 atoms: V with Sr, 1.74 to 4.10.
In S7, in a cell of 34 atoms: V with Sr, 2.36 to 4.17.
In S8, in a cell of 34 atoms: V with Sr, 1.23 to 3.76.
In S9, in a cell of 34 atoms: V with Sr, 2.02 to 4.02.
In S10, in a cell of 34 atoms: V with Sr, 2.84 to 4.06.
In S11, in a cell of 34 atoms: V with Sr, 2.05 to 4.05.
In S12, in a cell of 34 atoms: V with Sr, 1.54 to 3.76.

## Competing phases

46 phases of these elements were relaxed in the same potential. They are known or predicted structures, some with an element swapped. The lowest mixture of them with the composition Sr3V5F26, by shares of the atoms, with formation energies in eV per atom:
0.2941 of VF4 (P21/c), -2.8413
0.7059 of SrVF6 (P-1), -3.4218
The mixture's formation energy is -3.2511 and that of the lowest state of Sr3V5F26 is -3.2505 eV per atom, so the crystal lies 0.6 meV/atom above the mixture at 0 K, without zero-point energy. At 0 K in this potential, Sr3V5F26 is unstable against decomposition into VF4 and SrVF6. A competing phase that the list lacks would raise that height.

Other phases, with the space group that each started in, its formation energy in eV per atom and its height in meV per atom above that mixture's plane, which isn't unique, as the mixture has fewer phases than elements:
VF3 (C2/c) -3.130, 0
VF3 (R-3c) -3.129, 0
VF3 (Pnma) -3.127, +2
V2F7 (Imma) -2.962, +8
VF4 (Pnma) -2.824, +17
VF4 (P21/c) -2.824, +17
VF4 (P21/c) -2.806, +36
SrVF6 (Fm-3m) -3.384, +38
SrVF5 (P21/c) -3.624, +45
SrV2F12 (P-1) -2.941, +56
VF5 (Pnma) -2.573, +76
Sr2VF7 (P21/c) -3.808, +78
VF5 (Pnma) -2.565, +84
VF5 (P212121) -2.565, +84
V2F7 (C2/c) -2.878, +91
V2F7 (C2/c) -2.861, +108
V2F9 (P63/mcm) -2.622, +114
V2F9 (P63/mcm) -2.613, +124
VF5 (Pnma) -2.515, +134
SrVF7 (P21/m) -3.089, +140
SrF2 (Fm-3m) -4.236, +153
SrF2 (Pnma) -4.202, +187
SrV4F12 (Im-3m) -3.209, +312
V2F5 (C2/c) -2.980, +355
Sr2F5 (Ibam) -3.459, +545
SrV2F6 (P-31m) -3.320, +550
VF2 (P42/mnm) -2.909, +701
VF2 (Pbcn) -2.897, +713
SrF3 (P21/m) -2.964, +750
SrF4 (P-1) -2.413, +896
F2 (C2/c) 0.000, +1688
F2 (Cmce) 0.001, +1689
F2 (C2/m) 0.002, +1690
V (Im-3m) 0.000, +7453
V (Fm-3m) 0.234, +7688
V (P63/mmc) 0.262, +7716
Sr (Fm-3m) 0.000, +9791
Sr (P63/mmc) 0.002, +9793
Sr (P63/mmc) 0.004, +9795
Sr (Im-3m) 0.014, +9805

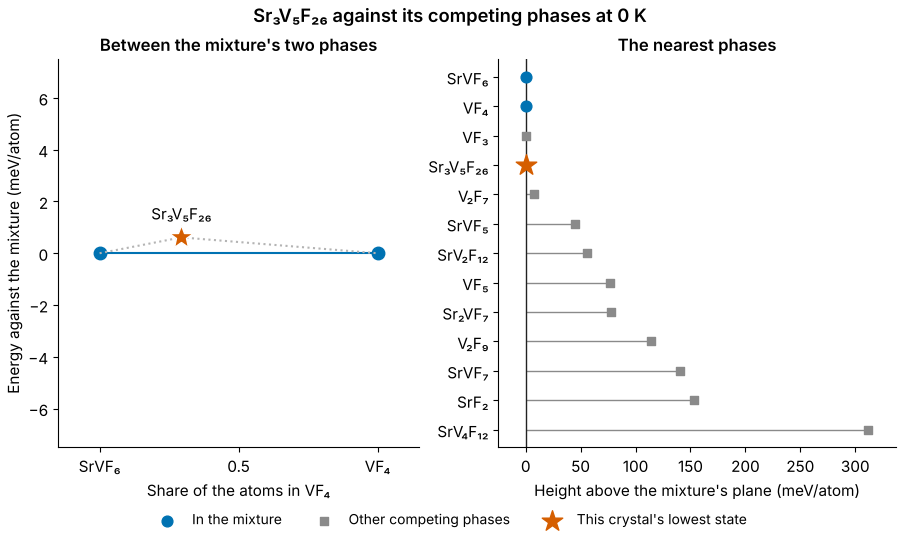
At 0 K the lowest state of Sr3V5F26 lies 0.6 meV/atom above the lowest mixture of the competing phases that were tried, which by shares of the atoms is 71% SrVF6 and 29% VF4. On the right, the lowest form of each nearby phase is set against a plane through the mixture's energies. With fewer phases than elements that plane isn't unique, so the other phases' heights depend on its choice.

## The polymorphs against temperature

A polymorph is one ordered structure, or one framework with all its orderings, and states of nearly the same structure count as one. Its free energy is its static energy, with the free energy of its own orderings if it has any, plus harmonic vibrations, which for a framework are interpolated between those of up to three orderings. The symmetry copies of a framework's lowest ordering don't count as entropy in it. Polymorphs don't mix: at each temperature the crystal takes the one of lowest free energy. The harmonic estimate flatters floppy frameworks, above all when hot, and knows nothing of melting. Orderings are worked out for only a few frameworks at most, so any other polymorph has no entropy of mixing, and its free energy is an upper bound.

The polymorphs in order of free energy at 300 K, with the space group (at a tolerance of its own, so it can differ from the other tables') and the volume in Å³/atom of the lowest state, and the energy in meV per atom above the products: static, and then the free energy at 100, 300, 600 and 900 K:
S1, Cm, 14.99: +0.6; +0.2, -0.3, +5.6, +56.6
S4, P1, 14.03: +4.4; +3.1, +1.2, +4.7, +53.4
S2, P1, 13.62: +2.3; +2.0, +1.5, +7.3, +58.3
S7, P1, 13.73: +4.5; +3.7, +1.6, +4.9, +53.2 (its lowest state is S5)
S8, P1, 14.06: +5.1; +4.1, +2.3, +6.1, +55.0
S10, P1, 14.16: +5.2; +4.3, +2.5, +6.4, +55.4 (its lowest state is S9)
S33, P1, 13.67: +7.4; +6.1, +3.6, +6.5, +54.5
S18, P1, 13.64: +5.5; +5.1, +4.0, +8.9, +58.9 (its lowest state is S15)
S13, P-1, 14.43: +5.4; +4.9, +4.1, +9.5, +60.0
S14, P1, 13.91: +5.5; +4.9, +4.3, +9.9, +60.6
S12, P1, 13.57: +5.4; +5.0, +4.5, +10.3, +61.2
S29, P1, 13.99: +6.9; +6.0, +4.5, +8.8, +58.3
S25, P1, 13.64: +6.5; +5.9, +4.6, +9.3, +59.2
S6, P1, 13.62: +4.7; +4.7, +4.8, +11.7, +63.7
S42, P1, 13.87: +8.2; +6.9, +4.9, +8.4, +57.0
S41, P1, 13.73: +8.1; +7.1, +5.2, +8.9, +57.8
S27, P-1, 14.59: +6.9; +6.2, +5.3, +10.6, +60.9
S44, P1, 14.44: +8.7; +7.4, +5.4, +8.9, +57.6
S3, P1, 13.32: +4.2; +4.7, +5.7, +13.8, +67.2
S58, P1, 15.02: +9.3; +8.1, +6.4, +10.3, +58.6
S56, P1, 14.41: +9.3; +8.4, +7.1, +11.7, +61.4
S31, P-1, 13.37: +7.2; +7.7, +8.9, +17.4, +71.1
S103, P1, 13.66: +11.7; +10.8, +9.2, +13.5, +62.9
S312, P1, 14.12: +17.4; +16.1, +13.8, +16.7, +64.9
S346, P-1, 14.73: +18.2; +17.8, +17.1, +22.8, +73.6

Would Sr3V5F26 split into other compounds? At each temperature in K, its lowest polymorph, that polymorph's free energy in meV per atom above the products', so that it splits where this is positive, and the reaction:
0 (static): S1, +0.6; Sr3V5F26 → 2 VF4 + 3 SrVF6
100: S1, +0.2; Sr3V5F26 → 2 VF4 + 3 SrVF6
200: S1, 0.0; Sr3V5F26 → 2 VF4 + 3 SrVF6
300: S1, -0.3; Sr3V5F26 → 2 VF4 + 3 SrVF6
450: S1, -0.6; Sr3V5F26 → 2 VF4 + 3 SrVF6
600: S4, +4.7; Sr3V5F26 → 3 SrVF6 + 2 VF4 (gas)
750: S7, +20.9; Sr3V5F26 → 3 SrVF6 + 2 VF4 (gas)
900: S7, +53.2; Sr3V5F26 → 3 SrF2 + 5 VF4 (gas)

In this potential, at 100, 200, 300 and 450 K Sr3V5F26 is within 5 meV/atom of SrVF6 and VF4, which is taken as too close to call; at 600 K it is within 5 meV/atom of SrVF6 and VF4 gas, which is taken as too close to call; at 750 K it is unstable, and would split into SrVF6 and VF4 gas; at 900 K it is unstable, and would split into SrF2 and VF4 gas. The products are the lowest mixture of the competing phases at each temperature, as ordered harmonic solids or ideal gases at 1 bar. There are no liquids, so a temperature at which a gas appears is rough. They form no solid solutions, which flatters a hot crystal. Nothing here says how fast it would split. Among the products at 0 K, SrVF6 came from a known structure with an element swapped. VF4 had over 1% of imaginary modes in a small supercell, which were counted as real, so the products' free energy is rough.

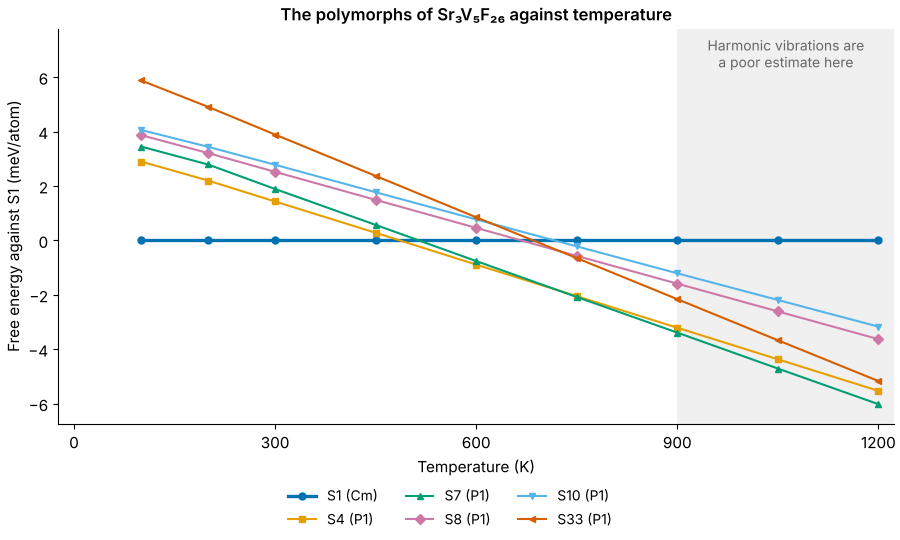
The free energies of the 6 polymorphs that come nearest to the lowest at some temperature up to 900 K, each with harmonic vibrations and any orderings of its own. The lowest is S1 from 100 to 450 K, S4 at 600 K and S7 from 750 to 900 K. The next is S4 at 300 K, 1.4 meV/atom higher, and S4 at 900 K, 0.2 meV/atom higher.

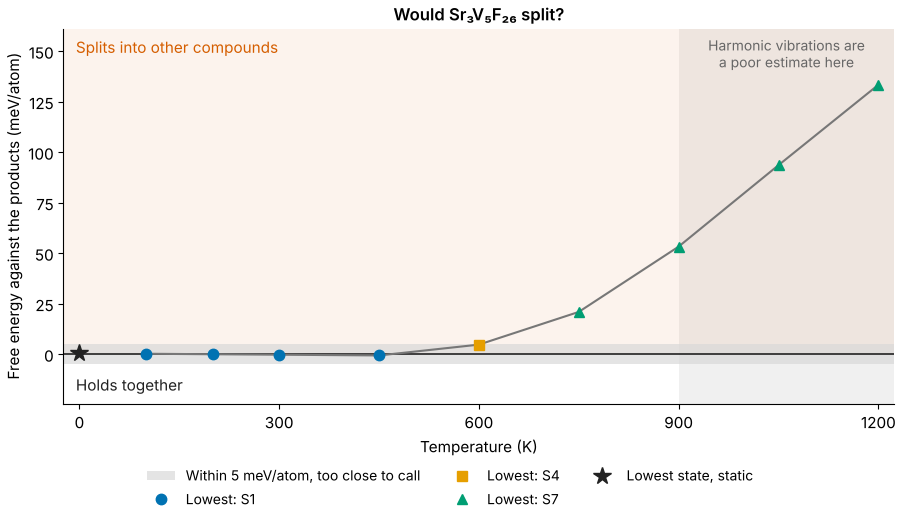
The free energy of the lowest polymorph against the lowest products at each temperature, in the learned potential with harmonic vibrations on both sides. It lies at -0.3 meV/atom at 300 K and +53.2 at 900 K. The products are SrVF6 and VF4 at 300 K, and SrF2 and VF4 gas at 900 K. They form no solid solutions, and nothing is allowed to melt.
